# Polymorphs under pressure: Na5Zn3CuSi3Se3Cl18, polymorph F1

DFT here is VASP in r²SCAN+rVV10.

The nominal charges in Na5Zn3CuSi3Se3Cl18 are Na +1, Zn +2, Cu +1, Si +4, Se -2 and Cl -1.

## The polymorphs of Na5Zn3CuSi3Se3Cl18 under pressure

Pressure favours the denser polymorph, since its free energy rises at a rate equal to its volume. All are counted from F1, which has the lowest free energy at 300 K among those calculated in DFT, though it need not have the lowest static energy. To first order, one that lies ΔF above it and differs in volume by ΔV overtakes it at P = −ΔF/ΔV, where one GPa times one Å³ is 6.2415 meV. The static energy ΔE gives a second estimate, without vibrations or the orderings' entropy.

No new runs are needed for this. A static energy is that of the polymorph's lowest state, as it was relaxed for the ranking in r²SCAN+rVV10, with no spin–orbit coupling, and a volume is the mean over its states by their shares at 300 K. The free energies are those of the polymorphs' ranking, which adds the learned potential's harmonic vibrations and the orderings' entropy to DFT's energies. A relaxation settles a volume only roughly, so a ΔV within a chosen 0.5%, here 0.126 Å³/atom, is taken to leave the crossing unresolved.

| polymorph | volume (Å³/atom) | ΔV (Å³/atom) | ΔF at 300 K (meV/atom) | static ΔE (meV/atom) | crossing at 300 K (GPa) | static crossing (GPa) |
| --- | --- | --- | --- | --- | --- | --- |
| F1 | 25.263 | 0.000 | 0.00 | 0.00 | — | — |
| F3 | 26.119 | +0.856 | +3.27 | +4.48 | none | none |
| S13 | 25.466 | +0.203 | +3.84 | +6.25 | none | none |
| S5 | 26.309 | +1.046 | +3.93 | +5.66 | none | none |
| S20 | 26.158 | +0.895 | +4.01 | +7.79 | none | none |
| F2 | 26.189 | +0.926 | +4.17 | +5.55 | none | none |
| S7 | 26.394 | +1.131 | +4.78 | +5.54 | none | none |
| S10 | 25.527 | +0.264 | +5.05 | +5.33 | none | none |
| S11 | 25.335 | +0.072 | +5.31 | +5.22 | unresolved | unresolved |
| S16 | 26.435 | +1.172 | +5.69 | +8.62 | none | none |
| S4 | 26.341 | +1.078 | +6.75 | +8.04 | none | none |
| S167 | 28.377 | +3.114 | +15.65 | +19.75 | none | none |
| S818 | 27.658 | +2.395 | +29.62 | +30.49 | none | none |

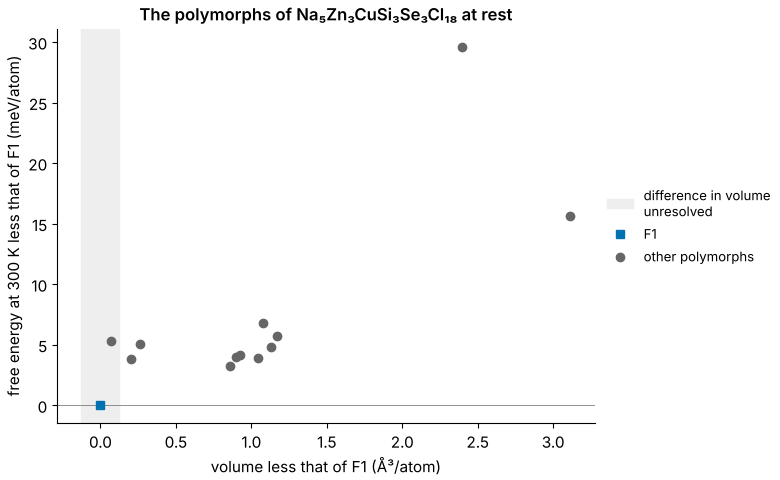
Each polymorph's free energy at 300 K against its static volume, both counted from those of F1. Pressure favours the points to the left.

First order neglects that two polymorphs may compress differently, so it holds only at a pressure that is small beside the bulk modulus. That of F1 is 13.6 GPa, and the order is followed to a fifth of it, 2.7 GPa. No polymorph that is more than 0.5% denser overtakes F1 at 300 K up to 2.7 GPa.

### How far to trust it

The thermal terms are the learned potential's and harmonic, which is poor for a polymorph with soft modes, and nothing here measures their error. The volumes are static ones at rest, so thermal expansion is left out. Only polymorphs that were calculated in DFT are compared, so a denser one that is high at rest would be missed, and so would decomposition into other compounds.
